# Inelastic neutron scattering: Rb2Sr2AsN, polymorph S2

The nominal charges in Rb2Sr2AsN are Rb +1, Sr +2, As -3 and N -3.

The phonons here are calculated in the learned interatomic potential that was used for the structure search.

A neutron that creates a phonon loses that phonon's energy, so the scattering at each momentum transfer Q maps the spectrum. For one mode of angular frequency ω and eigenvector e, the strength is |Σ b·exp(−Q·U·Q/2)·(Q·e)/√m|²·(n + 1)·ħ/(2ω). Σ runs over the primitive cell's N atoms, b is the natural element's coherent scattering length in pymatgen's table, U the atom's mean square displacement, m its mass and n the mode's occupation. The dynamical matrix is taken at Q with the atoms' positions in its phases, so e already holds the phase factor through which the atoms interfere. S(Q, E) is the sum of the strengths in an energy bin, averaged over the directions of Q, and divided by N and by the bin's width. Modes under 0.1 THz are left out.

## Polymorph S2

The phonons are the learned potential's, from a supercell of 1152 atoms. In each of 40 shells of Q, 0.25 1/Å thick, 100 vectors were drawn at random. The table gives S(Q, E) in thousandths of fm² per meV and atom, averaged over ranges of Q in 1/Å. Empty rows are skipped. Below the optical modes the scattering comes from few of the vectors, and is the least sure. Warming fills the low modes, but its thermal factor also weakens every one-phonon line, so the warm spectrum can lie under the cold one at high energies.

| Energy (meV) | 20 K, Q 0 to 2 | 20 K, Q 2 to 4 | 20 K, Q 4 to 6 | 20 K, Q 6 to 8 | 20 K, Q 8 to 10 | 300 K, Q 2 to 10 |
| --- | --- | --- | --- | --- | --- | --- |
| 0.0 to 1.5 | 1.5 | 31.1 | 46.9 | 102.4 | 151.2 | 434.2 |
| 1.5 to 2.9 | 4.6 | 49.0 | 106.3 | 225.5 | 327.0 | 613.5 |
| 2.9 to 4.4 | 10.7 | 98.6 | 234.2 | 436.3 | 611.9 | 779.3 |
| 4.4 to 5.9 | 14.9 | 125.1 | 312.8 | 549.5 | 787.8 | 718.1 |
| 5.9 to 7.3 | 15.7 | 121.4 | 303.9 | 561.5 | 814.5 | 607.1 |
| 7.3 to 8.8 | 10.3 | 84.3 | 212.0 | 394.5 | 560.1 | 413.0 |
| 8.8 to 10.3 | 10.6 | 92.2 | 219.7 | 401.2 | 585.5 | 391.7 |
| 10.3 to 11.7 | 7.8 | 57.1 | 145.9 | 269.4 | 389.0 | 255.8 |
| 11.7 to 13.2 | 4.8 | 38.1 | 97.3 | 179.4 | 260.8 | 176.9 |
| 13.2 to 14.7 | 3.8 | 35.1 | 89.2 | 154.3 | 237.8 | 153.7 |
| 14.7 to 16.1 | 4.0 | 27.8 | 75.5 | 136.2 | 211.6 | 118.8 |
| 16.1 to 17.6 | 4.5 | 34.1 | 85.8 | 140.1 | 223.1 | 128.0 |
| 17.6 to 19.1 | 3.4 | 20.6 | 52.3 | 95.8 | 149.0 | 81.8 |
| 19.1 to 20.6 | 1.1 | 9.2 | 18.6 | 34.9 | 56.9 | 30.6 |
| 20.6 to 22.0 | 1.6 | 10.5 | 26.9 | 53.3 | 79.4 | 42.8 |
| 22.0 to 23.5 | 1.9 | 11.9 | 35.8 | 56.2 | 91.2 | 45.6 |
| 23.5 to 25.0 | 0.4 | 2.4 | 6.5 | 10.2 | 22.3 | 9.3 |
| 27.9 to 29.4 | 0.8 | 6.5 | 13.9 | 31.8 | 40.1 | 20.3 |
| 29.4 to 30.8 | 1.5 | 6.8 | 20.3 | 44.6 | 50.8 | 26.4 |
| 30.8 to 32.3 | 2.2 | 8.0 | 22.5 | 50.7 | 63.8 | 30.1 |
| 32.3 to 33.8 | 2.9 | 12.9 | 33.1 | 67.2 | 84.6 | 40.4 |
| 33.8 to 35.2 | 3.9 | 27.9 | 72.6 | 114.7 | 154.6 | 75.7 |
| 35.2 to 36.7 | 7.4 | 46.4 | 123.3 | 203.2 | 323.8 | 130.2 |
| 36.7 to 38.2 | 3.4 | 26.4 | 63.8 | 102.9 | 138.1 | 62.7 |
| 38.2 to 39.6 | 3.3 | 21.3 | 48.6 | 85.0 | 127.3 | 50.9 |
| 39.6 to 41.1 | 2.1 | 14.9 | 38.2 | 55.8 | 84.0 | 36.1 |
| 41.1 to 42.6 | 0.4 | 2.5 | 7.3 | 10.8 | 20.9 | 7.7 |
| 42.6 to 44.0 | 2.0 | 17.5 | 35.9 | 69.7 | 106.9 | 37.9 |
| 44.0 to 45.5 | 2.2 | 14.7 | 39.3 | 71.9 | 88.0 | 35.6 |
| 45.5 to 47.0 | 1.1 | 9.0 | 20.8 | 41.1 | 48.2 | 20.2 |
| 47.0 to 48.4 | 0.8 | 6.1 | 17.3 | 27.3 | 45.8 | 16.2 |
| 48.4 to 49.9 | 1.4 | 9.3 | 20.6 | 32.8 | 47.3 | 19.4 |
| 49.9 to 51.4 | 1.7 | 12.2 | 27.6 | 49.5 | 73.3 | 28.5 |
| 51.4 to 52.8 | 2.7 | 17.9 | 50.5 | 82.3 | 129.1 | 48.9 |
| 52.8 to 54.3 | 0.1 | 0.7 | 1.6 | 3.8 | 10.2 | 2.7 |
| 54.3 to 55.8 | 6.1 | 31.4 | 87.0 | 150.2 | 200.5 | 81.4 |
| 55.8 to 57.3 | 0.9 | 3.7 | 11.4 | 26.8 | 37.1 | 13.5 |

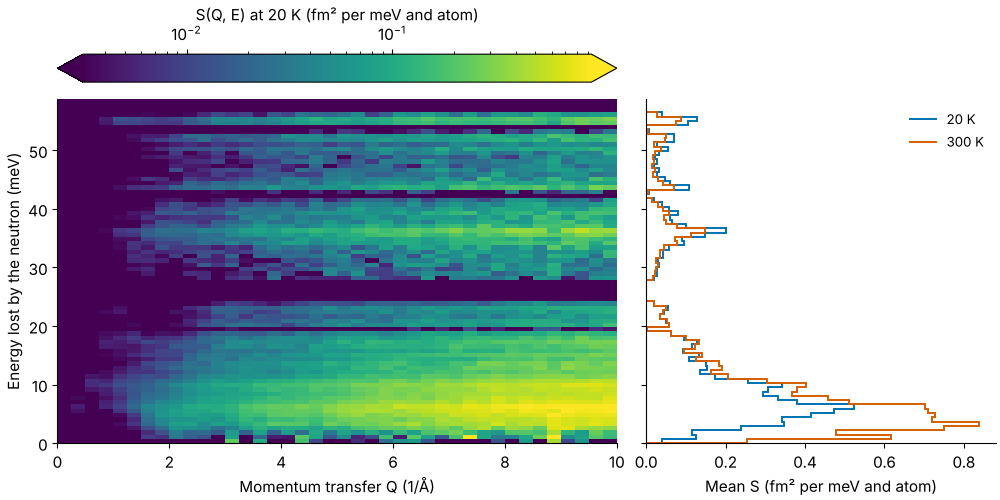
The coherent one-phonon scattering by a powder of S2 at 20 K (left, on a logarithmic scale), and its mean over Q from 2 to 10 1/Å at two temperatures (right). The speckle comes from sampling 100 vectors in each shell of Q.

These are the peaks of the mean spectrum at 20 K. A peak is a bin, 0.73 meV wide, that stands over three combined standard errors above the dip between it and any higher one. The search starts after the first bin that lies wholly above 0.1 THz, and at most the ten highest are listed.

| Energy (meV) | THz | S (fm² per meV and atom) | Standard error of S over ten batches of directions |
| --- | --- | --- | --- |
| 6.2 | 1.51 | 0.5220 | ±0.0064 |
| 9.9 | 2.40 | 0.3415 | ±0.0043 |
| 12.8 | 3.11 | 0.1523 | ±0.0046 |
| 15.0 | 3.64 | 0.1324 | ±0.0029 |
| 17.2 | 4.17 | 0.1274 | ±0.0020 |
| 36.3 | 8.79 | 0.1997 | ±0.0064 |
| 39.3 | 9.50 | 0.0803 | ±0.0048 |
| 43.7 | 10.56 | 0.1078 | ±0.0067 |
| 52.5 | 12.69 | 0.0707 | ±0.0029 |
| 55.4 | 13.40 | 0.1284 | ±0.0043 |

## Limits

As a test, six supercells were drawn from the harmonic phonons' own distribution of displacements, with zero-point motion. This is the rms force that the harmonic constants miss in them, as a share of the whole, at the first of 100, 300 and 600 K where it passes 40%. The test's supercell is smaller than the phonons', and has harmonic constants of its own. A large share need not shift an element's mean frequency much.

| T (K) | All atoms of S2 | N | As | Rb | Sr |
| --- | --- | --- | --- | --- | --- |
| 600 | 36% | 35% | 39% | 42% | 32% |

The bars cover the sampling alone. Incoherent scattering, absorption, scattering by several phonons and the modes' widths are left out, as is which Q and E an instrument can reach. For Rb in S2 42% of the rms force isn't harmonic at 600 K, so that element's motion is rough from there. No separate long-range electric term is added to the phonons, so the splitting of longitudinal from transverse optical modes is missing at Γ and rough near it.
